# The statistical mechanics of KRbNb3TlO9

The nominal charges in KRbNb3TlO9 are K +1, Rb +1, Nb +5, Tl +1 and O -2. This works out the orderings within each of its polymorphs, which polymorph is lowest at each temperature, and whether it would split into other compounds. These energies come from a learned interatomic potential, not from DFT, and are for static structures at zero pressure. Heights are in meV per atom above the lowest state that the search found. A structure is given by its space group, its conventional cell in Å and degrees, and one atom of each site, with its Wyckoff position and fractional coordinates. Wave vectors and meshes refer to the primitive cell that was calculated, which isn't always the one printed. An atom's neighbours are those within 1.2 times the distance of its nearest, with each distance scaled by the two atoms' covalent radii, and any within the sum of those radii.

## Exchanges

The energy in eV to exchange two atoms and relax, from the cheapest to the dearest exchange tried:
In S1, in a cell of 60 atoms: K with Rb, 0.30; K with Nb, 4.21 to 8.72; K with Tl, 0.46 to 0.47; Rb with Nb, 1.80 to 7.82; Rb with Tl, 0.04 to 0.06; Nb with Tl, 2.81 to 7.52.
In S17, in a cell of 60 atoms: K with Rb, 0.02 to 0.04; K with Nb, 3.86 to 5.00; K with Tl, 0.02 to 0.04; Rb with Nb, 2.55 to 5.53; Rb with Tl, 0.01 to 0.02; Nb with Tl, 5.57 to 5.92.
In S1030, in a cell of 60 atoms: K with Rb, 0.02 to 0.07; K with Nb, 3.76 to 4.36; K with Tl, 0.01 to 0.05; Rb with Nb, 3.39 to 4.79; Rb with Tl, 0.01 to 0.06; Nb with Tl, 5.56 to 5.80.

## Framework F1

Framework F1 was taken from state S1. In its cell of 60 atoms, K, Rb and Tl share sites, which gives 34650 arrangements. With the shared sites taken as alike it has space group Pm, and 4 symmetry operations map the cell on itself. 2028 distinct ones were relaxed. A lattice cluster expansion proposed most of them, by importance sampling, but every energy is the potential's own.

At 900 K, kT = 0.07756 eV. For F1, the 10 largest terms g exp(−ΔE/kT), with ΔE in eV for the cell of 60 atoms above its lowest ordering, and g the number of arrangements that an ordering stands for:
4 × exp(−0.0398/0.07756) = 2.395
4 × exp(−0.0398/0.07756) = 2.395
4 × exp(−0.0610/0.07756) = 1.823
4 × exp(−0.0611/0.07756) = 1.818
4 × exp(−0.0613/0.07756) = 1.814
4 × exp(−0.0613/0.07756) = 1.814
4 × exp(−0.0866/0.07756) = 1.31
4 × exp(−0.0940/0.07756) = 1.19
4 × exp(−0.0944/0.07756) = 1.185
4 × exp(−0.1013/0.07756) = 1.084
The other 2018 orderings add 21.61.
Z = 38.44, so F = −kT ln Z = -0.2830 eV for the cell, or -4.72 meV/atom. The mean ΔE is 0.1922 eV, so S = ln Z + ⟨ΔE⟩/kT = 3.649 + 2.479 = 6.128 k for the cell, against ln 34650 = 10.453 k for a random arrangement.

The lowest ordering of F1:
Pm; a 4.060, b 3.932, c 13.747, α 90.0, β 95.6, γ 90.0
K 1b 0.463 0.500 0.295
Rb 1a 0.185 0.000 0.796
Nb 1b 0.713 0.500 0.963
Nb 1a 0.939 0.000 0.150
Nb 1a 0.029 0.000 0.448
Tl 1b 0.596 0.500 0.601
O 1b 0.862 0.500 0.125
O 1b 0.718 0.500 0.832
O 1a 0.792 0.000 0.995
O 1b 0.979 0.500 0.434
O 1a 0.380 0.000 0.149
O 1a 0.933 0.000 0.285
O 1b 0.270 0.500 0.967
O 1a 0.486 0.000 0.438
O 1a 0.035 0.000 0.581
K has 12 O at 2.69–3.20 Å; Rb has 8 O at 2.81–3.30 Å; Nb has 6 O at 1.79–2.27 Å; Tl has 8 O at 2.68–3.16 Å (uncounted ones from 3.24).
Volume 14.56 Å³/atom. Energy 0.0 meV/atom.

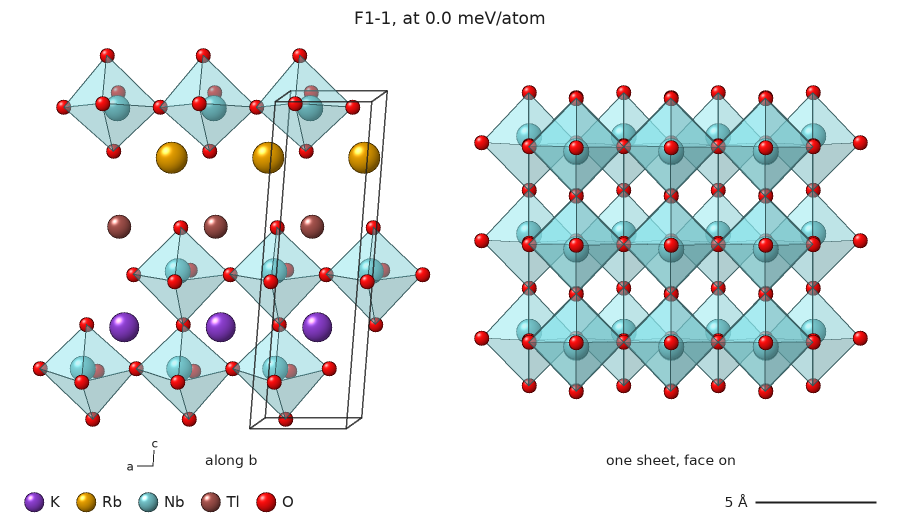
F1-1, at 0.0 meV/atom, seen along b (left) and as one sheet, face on (right), with its conventional cell outlined. Polyhedra are drawn round Nb, and the bonds of K, Rb and Tl are left out.

The special quasirandom structure of F1, relaxed:
P1; a 8.125, b 8.867, c 14.189, α 101.4, β 95.9, γ 117.3
K 0.318 0.055 0.608
K 0.934 0.400 0.298
K 0.039 0.900 0.802
K 0.535 0.902 0.803
Rb 0.179 0.896 0.294
Rb 0.678 0.895 0.295
Rb 0.821 0.061 0.614
Rb 0.570 0.555 0.614
Nb 0.466 0.228 0.956
Nb 0.506 0.076 0.147
Nb 0.132 0.226 0.454
Nb 0.218 0.731 0.960
Nb 0.254 0.572 0.147
Nb 0.886 0.730 0.458
Nb 0.966 0.228 0.957
Nb 0.005 0.075 0.147
Nb 0.631 0.226 0.454
Nb 0.718 0.731 0.958
Nb 0.754 0.572 0.146
Nb 0.383 0.730 0.457
Tl 0.276 0.404 0.804
Tl 0.071 0.549 0.607
Tl 0.780 0.406 0.803
Tl 0.436 0.402 0.300
O 0.335 0.810 0.119
O 0.430 0.153 0.822
O 0.639 0.493 0.984
O 0.480 0.967 0.438
O 0.223 0.070 0.142
O 0.545 0.144 0.282
O 0.246 0.230 0.959
O 0.358 0.221 0.441
O 0.179 0.289 0.587
O 0.082 0.309 0.117
O 0.193 0.672 0.826
O 0.389 0.995 0.988
O 0.229 0.471 0.441
O 0.972 0.568 0.141
O 0.287 0.639 0.282
O 0.995 0.731 0.960
O 0.109 0.721 0.444
O 0.937 0.800 0.591
O 0.834 0.809 0.119
O 0.933 0.152 0.824
O 0.138 0.493 0.985
O 0.981 0.968 0.438
O 0.725 0.074 0.142
O 0.037 0.142 0.282
O 0.744 0.229 0.958
O 0.860 0.223 0.444
O 0.666 0.286 0.587
O 0.583 0.309 0.116
O 0.691 0.672 0.824
O 0.889 0.995 0.988
O 0.733 0.471 0.441
O 0.474 0.572 0.140
O 0.792 0.638 0.281
O 0.497 0.731 0.961
O 0.610 0.723 0.448
O 0.426 0.799 0.591
K has 8 to 11 O at 2.69–3.15 Å; Rb has 9 or 12 O at 2.76–3.23 Å; Nb has 5 or 6 O at 1.79–2.27 Å (uncounted ones from 2.33); Tl has 8 to 11 O at 2.71–3.14 Å.
Volume 14.47 Å³/atom. Energy +16.8 meV/atom.

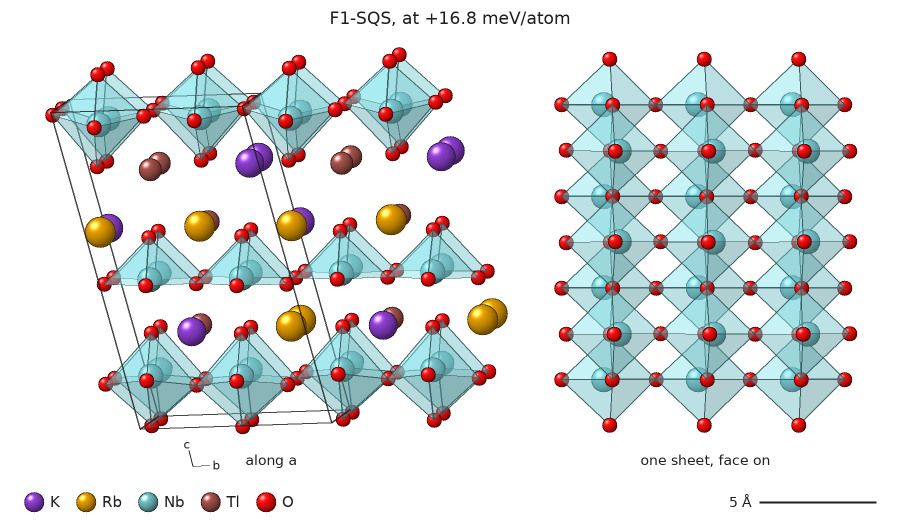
F1-SQS, at +16.8 meV/atom, seen along a (left) and as one sheet, face on (right), with its conventional cell outlined. Polyhedra are drawn round Nb, and the bonds of K, Rb and Tl are left out.

## Framework F2

Framework F2 was taken from state S17. In its cell of 60 atoms, K, Rb and Tl share sites, which gives 34650 arrangements. With the shared sites taken as alike it has space group R3m, and 24 symmetry operations map the cell on itself. Symmetry leaves 1523 distinct ones, and all were relaxed.

The lowest ordering of F2:
Pm; a 5.737, b 5.717, c 12.157, α 90.0, β 90.3, γ 90.0
K 1a 0.387 0.000 0.024
K 1b 0.887 0.500 0.023
Rb 1b 0.886 0.500 0.357
Rb 1a 0.386 0.000 0.693
Nb 1a 0.904 0.000 0.855
Nb 1b 0.403 0.500 0.519
Nb 1a 0.902 0.000 0.183
Nb 1b 0.404 0.500 0.854
Nb 1a 0.903 0.000 0.519
Nb 1b 0.402 0.500 0.183
Tl 1b 0.891 0.500 0.691
Tl 1a 0.390 0.000 0.356
O 1b 0.370 0.500 0.700
O 2c 0.118 0.246 0.868
O 1b 0.372 0.500 0.365
O 2c 0.618 0.747 0.529
O 1a 0.867 0.000 0.031
O 2c 0.116 0.248 0.192
O 1a 0.873 0.000 0.700
O 2c 0.616 0.748 0.868
O 1a 0.869 0.000 0.365
O 2c 0.116 0.248 0.530
O 1b 0.368 0.500 0.031
O 2c 0.617 0.746 0.192
K has 12 O at 2.73–2.99 Å; Rb has 12 O at 2.79–2.98 Å; Nb has 6 O at 1.86–2.22 Å; Tl has 12 O at 2.75–3.02 Å.
Volume 13.29 Å³/atom. Energy +1.2 meV/atom.

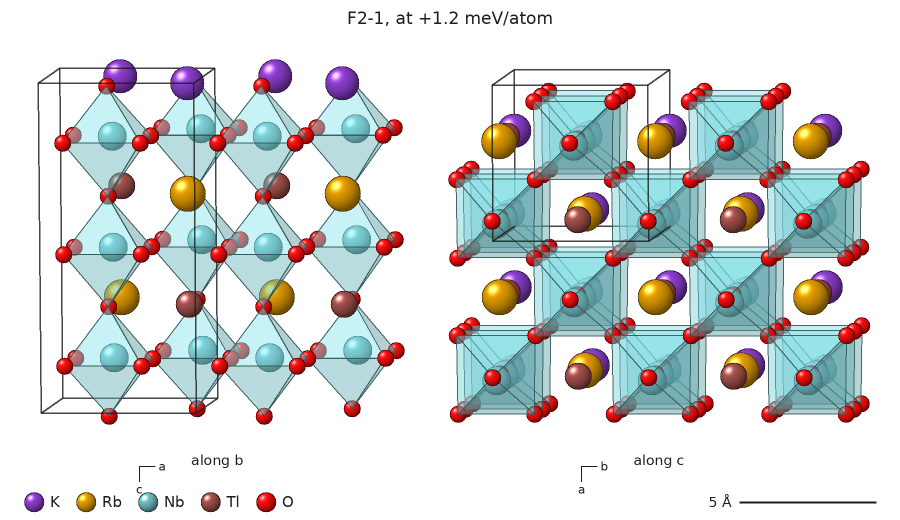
F2-1, at +1.2 meV/atom, seen along b (left) and along c (right), with its conventional cell outlined. Polyhedra are drawn round Nb, and the bonds of K, Rb and Tl are left out.

The special quasirandom structure of F2, relaxed:
Cm; a 11.473, b 11.432, c 12.161, α 90.0, β 90.3, γ 90.0
K 2a 0.307 0.500 0.975
K 4b 0.056 0.250 0.976
K 2a 0.806 0.500 0.645
Rb 4b 0.058 0.250 0.643
Rb 2a 0.308 0.500 0.643
Rb 2a 0.807 0.500 0.307
Nb 2a 0.049 0.500 0.146
Nb 4b 0.799 0.749 0.482
Nb 2a 0.049 0.500 0.816
Nb 4b 0.798 0.751 0.146
Nb 2a 0.048 0.500 0.482
Nb 4b 0.799 0.750 0.816
Nb 2a 0.547 0.500 0.146
Nb 2a 0.549 0.500 0.816
Nb 2a 0.550 0.500 0.482
Tl 2a 0.304 0.500 0.311
Tl 4b 0.054 0.250 0.309
Tl 2a 0.805 0.500 0.978
O 4b 0.815 0.750 0.301
O 4b 0.943 0.624 0.135
O 4b 0.941 0.877 0.132
O 4b 0.814 0.748 0.635
O 4b 0.191 0.373 0.473
O 4b 0.693 0.625 0.473
O 2a 0.068 0.500 0.968
O 4b 0.942 0.624 0.804
O 4b 0.942 0.877 0.806
O 2a 0.064 0.500 0.301
O 4b 0.192 0.375 0.132
O 4b 0.691 0.628 0.134
O 2a 0.063 0.500 0.635
O 4b 0.940 0.623 0.472
O 4b 0.942 0.877 0.473
O 4b 0.816 0.752 0.969
O 4b 0.192 0.374 0.806
O 4b 0.691 0.627 0.804
O 2a 0.564 0.500 0.969
O 2a 0.565 0.500 0.300
O 2a 0.566 0.500 0.635
K has 12 O at 2.73–2.98 Å; Rb has 12 O at 2.78–2.97 Å; Nb has 6 O at 1.87–2.22 Å; Tl has 12 O at 2.73–3.04 Å.
Volume 13.29 Å³/atom. Energy +2.1 meV/atom.

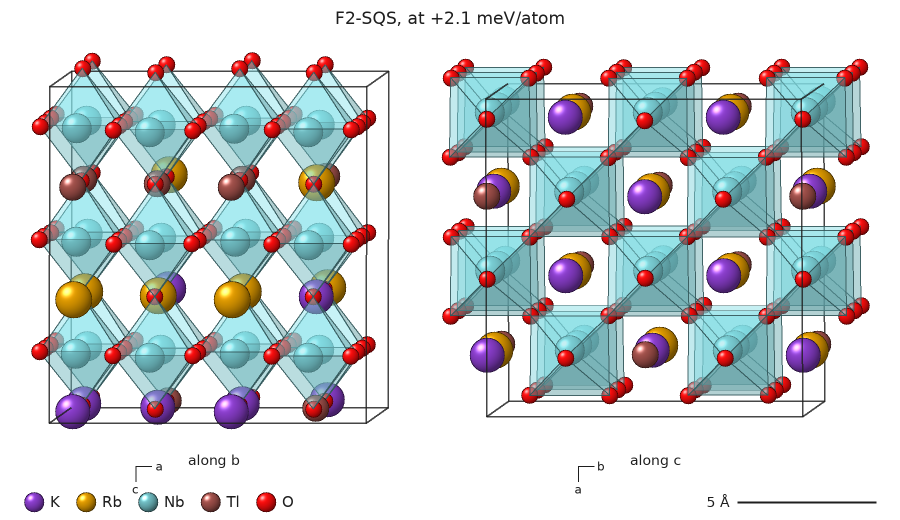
F2-SQS, at +2.1 meV/atom, seen along b (left) and along c (right), with its conventional cell outlined. Polyhedra are drawn round Nb, and the bonds of K, Rb and Tl are left out.

## Framework F3

Framework F3 was taken from state S1030. In its cell of 60 atoms, K, Rb and Tl share sites, which gives 34650 arrangements. With the shared sites taken as alike it has space group Amm2, and 24 symmetry operations map the cell on itself. 1462 distinct ones were relaxed. A lattice cluster expansion proposed most of them, by importance sampling, but every energy is the potential's own.

The lowest ordering of F3:
P1; a 8.099, b 9.913, c 11.437, α 73.3, β 90.0, γ 66.2
K 0.665 0.662 0.006
K 0.331 0.329 0.338
K 0.165 0.662 0.005
K 0.831 0.330 0.339
Rb 0.500 0.994 0.672
Rb 0.166 0.661 0.506
Rb 0.000 0.994 0.172
Rb 0.833 0.327 0.838
Nb 0.236 0.004 0.920
Nb 0.067 0.341 0.087
Nb 0.234 0.008 0.419
Nb 0.901 0.672 0.251
Nb 0.568 0.339 0.584
Nb 0.902 0.672 0.754
Nb 0.568 0.341 0.087
Nb 0.735 0.004 0.920
Nb 0.402 0.671 0.251
Nb 0.735 0.007 0.418
Nb 0.402 0.673 0.754
Nb 0.068 0.340 0.584
Tl 0.995 0.997 0.672
Tl 0.661 0.666 0.504
Tl 0.329 0.330 0.838
Tl 0.495 0.998 0.170
O 0.014 0.482 0.175
O 0.178 0.148 0.008
O 0.847 0.812 0.844
O 0.848 0.816 0.339
O 0.179 0.147 0.761
O 0.184 0.648 0.256
O 0.513 0.988 0.424
O 0.513 0.485 0.929
O 0.518 0.979 0.926
O 0.347 0.322 0.094
O 0.178 0.152 0.261
O 0.851 0.811 0.092
O 0.350 0.812 0.844
O 0.014 0.481 0.673
O 0.679 0.151 0.505
O 0.682 0.148 0.008
O 0.016 0.479 0.425
O 0.017 0.981 0.927
O 0.847 0.321 0.093
O 0.845 0.816 0.595
O 0.849 0.316 0.589
O 0.183 0.649 0.761
O 0.012 0.484 0.929
O 0.681 0.146 0.760
O 0.179 0.152 0.504
O 0.344 0.815 0.339
O 0.515 0.482 0.175
O 0.512 0.482 0.672
O 0.347 0.812 0.092
O 0.348 0.318 0.588
O 0.682 0.651 0.761
O 0.679 0.153 0.261
O 0.684 0.646 0.256
O 0.014 0.988 0.423
O 0.347 0.815 0.594
O 0.513 0.479 0.425
K has 12 O at 2.73–2.99 Å; Rb has 12 O at 2.77–2.98 Å; Nb has 6 O at 1.86–2.23 Å; Tl has 12 O at 2.74–3.03 Å.
Volume 13.29 Å³/atom. Energy +1.5 meV/atom.

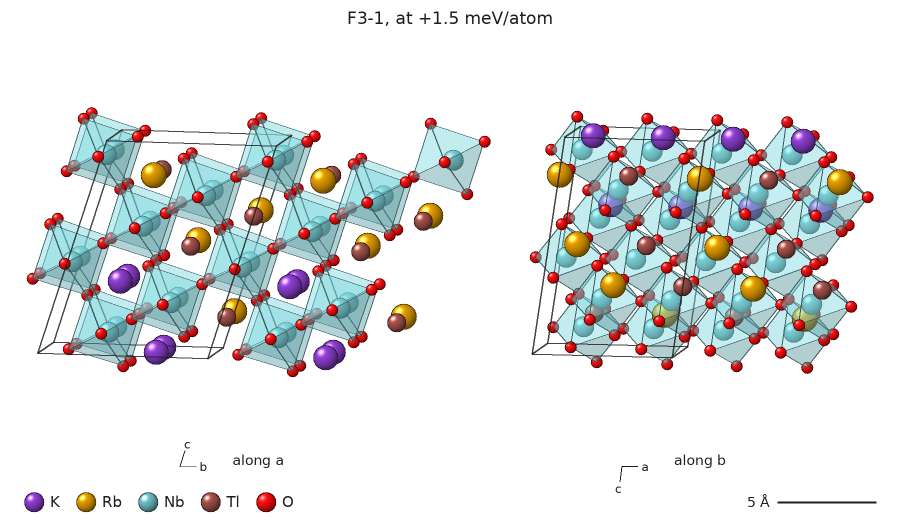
F3-1, at +1.5 meV/atom, seen along a (left) and along b (right), with its conventional cell outlined. Polyhedra are drawn round Nb, and the bonds of K, Rb and Tl are left out.

The special quasirandom structure of F3, relaxed:
P1; a 8.034, b 9.945, c 11.476, α 73.3, β 90.0, γ 66.3
K 0.002 0.997 0.671
K 0.168 0.662 0.505
K 0.668 0.663 0.505
K 0.167 0.663 0.005
Rb 0.669 0.662 0.004
Rb 0.335 0.327 0.838
Rb 0.835 0.328 0.839
Rb 0.834 0.327 0.339
Nb 0.236 0.005 0.918
Nb 0.070 0.342 0.085
Nb 0.236 0.004 0.421
Nb 0.903 0.675 0.253
Nb 0.571 0.341 0.585
Nb 0.927 0.675 0.751
Nb 0.569 0.342 0.085
Nb 0.738 0.006 0.918
Nb 0.403 0.674 0.253
Nb 0.737 0.005 0.420
Nb 0.425 0.674 0.751
Nb 0.069 0.341 0.585
Tl 0.500 0.000 0.670
Tl 0.995 0.999 0.171
Tl 0.330 0.330 0.338
Tl 0.495 0.999 0.171
O 0.013 0.483 0.172
O 0.177 0.149 0.004
O 0.850 0.815 0.840
O 0.849 0.811 0.344
O 0.176 0.148 0.760
O 0.183 0.646 0.260
O 0.517 0.978 0.427
O 0.507 0.483 0.928
O 0.514 0.983 0.924
O 0.345 0.317 0.090
O 0.177 0.148 0.262
O 0.850 0.813 0.094
O 0.339 0.814 0.839
O 0.009 0.483 0.671
O 0.685 0.146 0.508
O 0.679 0.149 0.004
O 0.011 0.483 0.428
O 0.015 0.980 0.923
O 0.845 0.319 0.091
O 0.849 0.813 0.593
O 0.847 0.317 0.592
O 0.174 0.649 0.757
O 0.011 0.483 0.928
O 0.683 0.148 0.761
O 0.176 0.146 0.508
O 0.348 0.811 0.344
O 0.510 0.483 0.172
O 0.510 0.483 0.671
O 0.345 0.813 0.093
O 0.346 0.318 0.592
O 0.672 0.650 0.757
O 0.680 0.147 0.262
O 0.682 0.648 0.260
O 0.016 0.979 0.428
O 0.342 0.813 0.592
O 0.513 0.484 0.428
K has 12 O at 2.72–3.00 Å; Rb has 12 O at 2.78–3.01 Å; Nb has 6 O at 1.86–2.24 Å; Tl has 12 O at 2.74–3.05 Å.
Volume 13.29 Å³/atom. Energy +2.5 meV/atom.

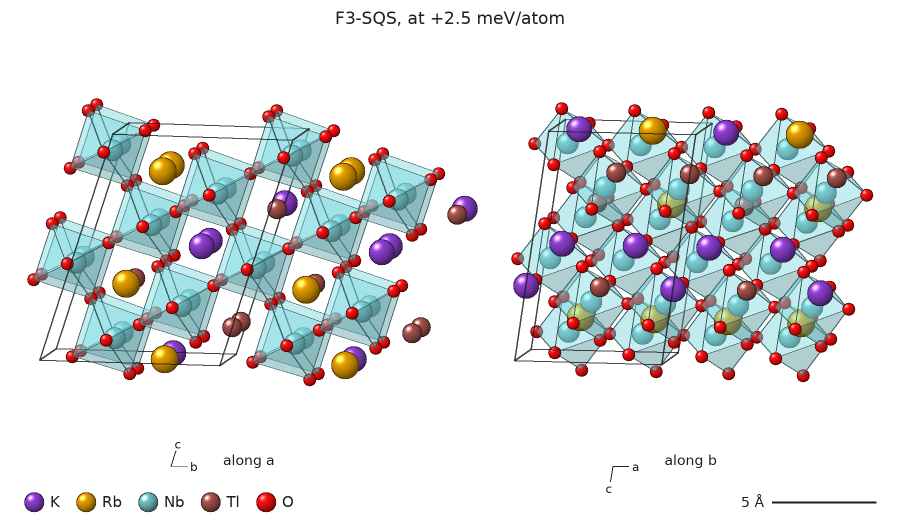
F3-SQS, at +2.5 meV/atom, seen along a (left) and along b (right), with its conventional cell outlined. Polyhedra are drawn round Nb, and the bonds of K, Rb and Tl are left out.

## Competing phases

353 phases of these elements were relaxed in the same potential. They are known or predicted structures, some with an element swapped. The lowest mixture of them with the composition KRbNb3TlO9, by shares of the atoms, with formation energies in eV per atom:
0.3333 of KNbO3 (R3m), -2.7338
0.3333 of RbNbO3 (P-1), -2.6842
0.3333 of NbTlO3 (R-3), -2.2287
The mixture's formation energy is -2.5489 and that of the lowest state of KRbNb3TlO9 is -2.5321 eV per atom, so the crystal lies 16.8 meV/atom above the mixture at 0 K, without zero-point energy. At 0 K in this potential, KRbNb3TlO9 is unstable against decomposition into KNbO3, RbNbO3 and NbTlO3. A competing phase that the list lacks would raise that height.

Other phases, with the space group that each started in, its formation energy in eV per atom and its height in meV per atom above that mixture's plane, which isn't unique, as the mixture has fewer phases than elements:
RbNb3O8 (Cmcm) -2.787, 0
Tl (P63/mmc) 0.000, 0
Tl (Im-3m) 0.000, 0
Tl (Fm-3m) 0.002, +2
Tl (P63/mmc) 0.003, +3
Nb4Tl2O11 (Cc) -2.482, +6
RbNb3O8 (Pmmn) -2.780, +7
RbNbO3 (P4mm) -2.671, +14
RbNbO3 (Amm2) -2.671, +14
Nb7Tl3O19 (P-1) -2.519, +15
RbNb5O13 (Pbcm) -2.798, +16
K4Nb6O17 (Pnma) -2.748, +18
Rb3Nb5O14 (P31m) -2.722, +19
Nb3TlO8 (Cmcm) -2.578, +19
KNb3O8 (Cmcm) -2.786, +22
K3Nb7O19 (P-1) -2.772, +23
KNb3O8 (Pmmn) -2.784, +24
Nb5TlO13 (Pbcm) -2.667, +27
Nb5Tl3O14 (P31m) -2.401, +28
KNb5O13 (Pbcm) -2.798, +30
Nb8Tl3O21 (P63/mcm) -2.532, +42
Nb2O5 (C2/c) -2.814, +46
K3Nb8O21 (P63/mcm) -2.761, +50
Nb13TlO33 (P1) -2.743, +50
Nb8Tl8O25 (Cm) -2.177, +53
Rb4Nb11O30 (R-3m) -2.719, +57
RbNb3O8 (P21/m) -2.726, +61
Nb2O5 (C2/m) -2.799, +61
K6Nb11O30 (Amm2) -2.722, +64
Nb2O5 (C2/m) -2.796, +64
K3Nb5O14 (P31m) -2.710, +64
Nb2O5 (P2) -2.794, +66
Nb3TlO8 (P21/m) -2.519, +78
NbTl3O4 (Imm2) -1.596, +80
Nb3Tl3O10 (I41/amd) -2.148, +83
Nb12O29 (Cmcm) -2.788, +87
Nb12O29 (C2/m) -2.787, +87
KNb3O8 (P21/m) -2.716, +92
Nb16Tl16O53 (I-42m) -2.133, +98
KNb14O36 (Cm) -2.736, +107
Nb4Tl4O13 (F-43m) -2.109, +122
Nb3O7 (I4/mmm) -2.752, +138
Tl4O (P-3m1) -0.294, +159
KNb2O5 (Pc) -2.657, +162
RbTl12 (I4/mmm) -0.011, +164
Nb5O12 (P1) -2.711, +167
RbTl11 (P6/mmm) -0.020, +170
K4Nb3O10 (I4/mmm) -2.513, +181
Tl2O (R-3m) -0.569, +185
Tl2O (C2/m) -0.569, +185
Rb2Nb15O32 (R-3) -2.717, +187
KTl11 (P6/mmm) -0.022, +188
KTl12 (I4/mmm) -0.004, +191
Rb3NbO4 (Pnma) -2.338, +192
RbTl8 (I4/mmm) -0.034, +219
K4Nb2O7 (C2/m) -2.443, +223
NbO2 (I41/a) -2.730, +229
NbO2 (P21/c) -2.730, +230
NbO2 (I41/a) -2.728, +231
KTl8 (I4/mmm) -0.048, +232
Nb6O13 (C2/m) -2.689, +234
NbTlO4 (P2/c) -2.000, +235
KRb2NbO4 (Pmn21) -2.321, +240
K3NbO4 (P-1) -2.366, +257
Rb2Tl12O7 (P-3) -0.707, +265
RbTl7 (Immm) -0.018, +267
NbO2 (P21/c) -2.688, +272
RbTl5O3 (P31m) -0.734, +274
K3NbO4 (Pmn21) -2.346, +277
K2Tl12O7 (P-3) -0.707, +288
KTl7 (Fm-3m) -0.019, +296
Tl4O3 (P21/m) -0.672, +299
RbTl5 (C2/m) -0.047, +333
RbNb2O4 (Pbcm) -2.528, +334
RbNb10O18 (P21/c) -2.642, +342
Nb10TlO18 (P21/c) -2.559, +346
KTl5 (Cmmm) -0.064, +356
KNb2O4 (Pbcm) -2.537, +361
Nb7O13 (P1) -2.618, +376
RbTl4 (I4/mmm) -0.072, +383
RbNb8O14 (Pbam) -2.606, +385
Nb7O13 (P-1) -2.609, +386
Rb3Tl13 (Amm2) -0.039, +388
KNb8O14 (Pbam) -2.611, +390
K2Nb3O6 (P-31c) -2.490, +390
Nb8TlO14 (Pbam) -2.501, +391
Rb3Tl11 (Immm) -0.081, +408
Nb6O11 (P-1) -2.592, +409
Rb2Tl7 (P-3m1) -0.089, +417
K3Tl13 (Amm2) -0.056, +417
Nb5O9 (P1) -2.587, +422
RbNb7O12 (P21/c) -2.556, +439
Nb5O9 (P-1) -2.568, +441
KTl4 (I4/mmm) -0.058, +447
K3Tl11 (Immm) -0.087, +454
Rb5NbO5 (C2/c) -2.001, +459
RbTl3 (Cmcm) -0.108, +461
Nb4O7 (P-1) -2.561, +462
TlO (Aem2) -0.667, +465
RbTlO (C2/m) -1.048, +466
K2Tl7 (P-3m1) -0.091, +471
KRbTl6 (Amm2) -0.109, +491
Rb3Nb20O34 (Pm) -2.503, +494
RbTl3 (P63/mmc) -0.072, +497
KNb5O8 (P4/m) -2.520, +508
K5NbO5 (C2/c) -2.057, +515
KTl3 (Cmcm) -0.114, +518
KNbO2 (P63/mmc) -2.314, +538
KTlO (C2/m) -1.059, +538
KTl3 (P63/mmc) -0.087, +544
KTl3 (Fm-3m) -0.076, +555
KTl3 (I4/mmm) -0.076, +555
RbTlO2 (R-3m) -1.144, +558
RbTl3O5 (Pnma) -0.951, +560
RbTl3 (I-4m2) -0.003, +566
KTlO2 (R-3m) -1.196, +568
Tl2O3 (Ia-3) -0.791, +568
Rb2Tl4O7 (P-31m) -0.991, +578
Tl2O3 (R-3c) -0.774, +584
Tl2O3 (Pbca) -0.771, +588
Nb2O3 (R-3) -2.508, +591
KNb4O6 (P4/mmm) -2.448, +599
K2RbTl7 (Cmcm) -0.131, +602
Rb2Tl5 (C2/c) -0.049, +602
Nb2O3 (C2/c) -2.489, +610
K3Tl7 (Cmcm) -0.137, +621
K3Tl8 (C2/m) -0.065, +623
RbTl2 (Imma) -0.135, +624
K2Tl5 (C2/m) -0.089, +633
K49Tl108 (Pm-3) -0.145, +644
RbTl2 (P63/mmc) -0.113, +646
KRbTl4 (Imm2) -0.142, +658
Rb5Tl9 (P-62m) -0.140, +674
KTl2 (Imma) -0.154, +688
K3RbTl8 (P3m1) -0.127, +694
Rb3Tl2O4 (C2/c) -1.066, +699
Rb3TlO3 (P21/c) -1.239, +707
Rb3TlO3 (C2/m) -1.232, +715
K5Tl9 (P-62m) -0.139, +763
Rb8Tl2O7 (P21/c) -1.226, +778
K3TlO3 (P21/c) -1.262, +791
Rb3TlO2 (P-1) -1.102, +792
K3TlO3 (C2/m) -1.252, +800
Rb8Tl11 (R-3c) -0.151, +807
Rb5TlO4 (Pbca) -1.233, +812
Rb2Tl3 (I4/mmm) -0.096, +815
Rb3TlO2 (Pnma) -1.077, +817
Nb4O5 (P42/nmc) -2.362, +830
K5Tl2O5 (C2/m) -1.162, +834
Nb4O5 (Cmmm) -2.356, +836
Rb5TlO4 (Pmmn) -1.196, +848
K4RbTlO4 (Pbca) -1.277, +867
K3TlO2 (Pnma) -1.135, +883
Rb8Tl8O (R-3) -0.318, +887
K5TlO4 (Pbca) -1.277, +892
Rb3NbO8 (I-42m) -1.545, +897
K8Tl11 (R-3c) -0.155, +908
Rb4TlO3 (Cc) -1.078, +910
K2Tl3 (I4/mmm) -0.080, +931
K3NbO8 (I-42m) -1.547, +957
RbTl (Cmce) -0.134, +1005
K3Tl4 (R-3m) -0.060, +1022
RbTl (Cmcm) -0.100, +1038
Rb5Tl3O (Cmcm) -0.464, +1053
RbTl (P63/mmc) -0.078, +1060
K6Tl7 (R-3m) -0.077, +1088
RbTl (Fd-3m) -0.049, +1089
K5TlO3 (C2/m) -1.064, +1094
RbO (Immm) -1.172, +1099
RbO (Cmce) -1.169, +1102
NbO (Pm-3m) -2.203, +1104
KTl (Cmce) -0.144, +1119
RbO (P-62m) -1.146, +1125
KTl (Cmcm) -0.114, +1149
KRbO2 (C2/c) -1.184, +1149
KTl (P63/mmc) -0.104, +1159
KTl (Fd-3m) -0.098, +1164
K5Tl3O (Cmcm) -0.487, +1168
KO (Cmce) -1.216, +1179
KO (Immm) -1.215, +1180
Rb2O (Fm-3m) -1.090, +1183
Rb2O (Pnnm) -1.090, +1183
Rb2O (R-3m) -1.090, +1183
Rb2O (Pnma) -1.078, +1195
KO (P-62m) -1.196, +1199
KRb5O3 (P2/m) -1.100, +1201
KRb3O2 (C2/m) -1.109, +1206
Rb5Tl4 (R-3m) -0.057, +1208
KRbO (Pnma) -1.134, +1222
KRbO (R-3m) -1.132, +1224
KRb6O4 (P63mc) -1.050, +1245
K3RbO2 (P-4m2) -1.151, +1246
K2O (Fm-3m) -1.182, +1257
K2O (Pbca) -1.182, +1257
K2O (Immm) -1.182, +1257
Rb2O3 (I-42d) -1.010, +1260
Rb2O3 (R3c) -1.007, +1263
Rb2O3 (I-43d) -0.988, +1282
K5Rb7O6 (Amm2) -1.055, +1287
KRb3O6 (R-3c) -1.007, +1288
KRb2O4 (Cc) -1.002, +1304
K2Rb5O4 (C2/m) -1.002, +1316
K5RbO3 (C2/m) -1.089, +1322
K5Tl4 (R-3m) -0.078, +1325
K3RbO6 (R-3c) -1.014, +1330
K2RbO4 (Cc) -1.008, +1333
RbO2 (I4/mmm) -0.915, +1353
RbO2 (P21/m) -0.913, +1356
RbO2 (I4/mmm) -0.912, +1357
K10Tl7 (P21/c) -0.122, +1364
K2O3 (I-43d) -0.999, +1370
RbO2 (Cmmm) -0.875, +1394
Rb5O2 (C2/c) -0.874, +1400
KRbO4 (C2/m) -0.908, +1402
KRb3O8 (I-42m) -0.870, +1420
KRb7O3 (Cm) -0.861, +1435
K3RbO8 (I4/mmm) -0.887, +1444
KRb2O6 (Immm) -0.851, +1445
KO2 (Immm) -0.906, +1446
KO2 (C2/m) -0.903, +1449
KO2 (I4/mmm) -0.903, +1449
KO2 (P21/c) -0.894, +1457
K3Rb2O2 (C2/m) -0.914, +1466
Rb3O (P63/mcm) -0.801, +1473
KRb5O2 (Amm2) -0.805, +1500
KRb2O (Ama2) -0.810, +1527
K7RbO3 (P3m1) -0.887, +1545
K3Rb3O2 (Pm) -0.814, +1553
K2RbO (P-1) -0.837, +1561
K5RbO2 (Amm2) -0.822, +1607
K3O (P-1) -0.850, +1611
Rb4O (P2/c) -0.648, +1627
K2Tl (C2221) -0.055, +1629
K3O (P63/mcm) -0.826, +1634
RbO3 (P21/c) -0.631, +1637
K3Rb4O2 (C2/c) -0.716, +1641
KRbO6 (C2/m) -0.648, +1651
K4Rb3O2 (C2/c) -0.726, +1659
Rb9O2 (P21/m) -0.596, +1679
KRb3O (Pmma) -0.633, +1692
KO3 (I4/mcm) -0.628, +1702
KRb8O2 (C2/m) -0.584, +1714
K6RbO2 (Ibam) -0.723, +1717
KO3 (Imm2) -0.613, +1717
K2Rb2O (Pbam) -0.644, +1730
K3RbO (P-1) -0.651, +1773
KRb4O (I4/m) -0.542, +1774
RbO4 (P21/c) -0.461, +1806
Rb6O (P63/m) -0.467, +1808
K7RbO2 (Cmmm) -0.636, +1812
KO4 (Immm) -0.486, +1831
Rb16O3 (F222) -0.444, +1831
K7Rb2O2 (C2/m) -0.589, +1844
Rb2O9 (P21/c) -0.423, +1844
K8RbO2 (C2/m) -0.602, +1853
K5Rb5O2 (C2/m) -0.524, +1854
K9O2 (P21/m) -0.622, +1856
Rb13O2 (P-1) -0.420, +1856
Rb19O3 (Fm-3c) -0.409, +1867
K3Rb2O (Cmcm) -0.530, +1870
Rb7O (P-6m2) -0.402, +1874
KRb5O (C2/c) -0.434, +1877
K2O9 (P21/c) -0.427, +1885
KRb6O (C2/c) -0.400, +1906
K3Tl (Fm-3m) 0.018, +1912
K4Rb2O (I4/mmm) -0.468, +1949
K5RbO (Immm) -0.464, +1988
K2Rb6O (I4/mmm) -0.341, +1990
K3Rb4O (Pmmn) -0.378, +1990
K4Rb3O (Imm2) -0.404, +1996
K6O (P63/m) -0.488, +2000
RbO8 (P1) -0.241, +2025
RbO8 (C2) -0.226, +2040
RbO8 (Cm) -0.226, +2040
K13O2 (P-1) -0.443, +2047
KO8 (P1) -0.233, +2060
K7O (P-6m2) -0.414, +2079
KO8 (Cm) -0.214, +2079
K6Rb2O (C2/m) -0.349, +2093
KO8 (C2) -0.200, +2094
K13Tl2 (P-1) -0.005, +2184
O2 (C2/m) 0.000, +2265
O2 (P41212) 0.000, +2265
Rb (Fm-3m) 0.000, +2277
Rb (I4/mmm) 0.000, +2277
Rb (Im-3m) 0.001, +2278
Rb (P-1) 0.001, +2278
K (Fm-3m) 0.000, +2526
K (R-3m) 0.001, +2527
K (P63/mmc) 0.001, +2527
K (Im-3m) 0.003, +2528
Nb3Tl (Pm-3n) 0.084, +3346
Nb6O (C2/m) -0.623, +3429
Nb (Im-3m) 0.000, +4350
Nb (R-3m) 0.000, +4350
Nb (P-1) 0.166, +4516
Nb (Fm-3m) 0.314, +4664

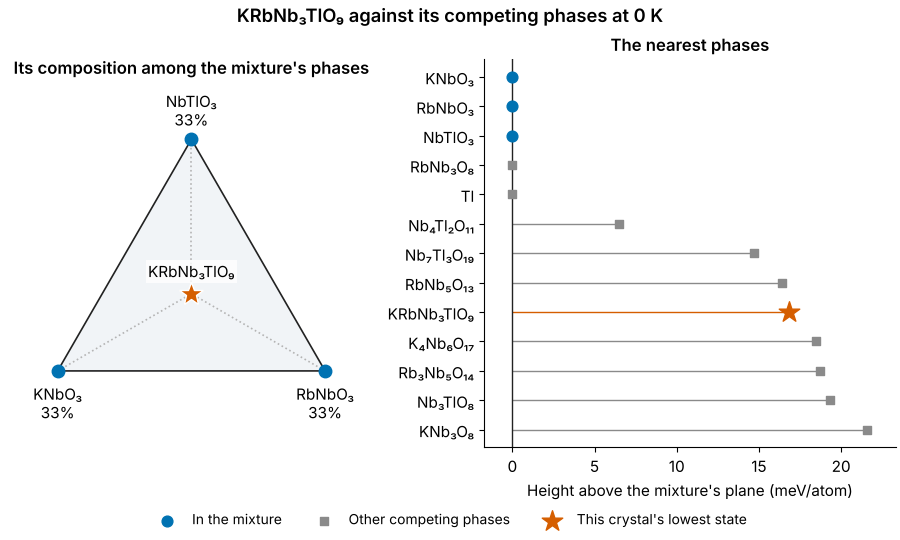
At 0 K the lowest state of KRbNb3TlO9 lies 16.8 meV/atom above the lowest mixture of the competing phases that were tried, which by shares of the atoms is 33% KNbO3, 33% RbNbO3 and 33% NbTlO3. On the right, the lowest form of each nearby phase is set against a plane through the mixture's energies. With fewer phases than elements that plane isn't unique, so the other phases' heights depend on its choice.

## The polymorphs against temperature

A polymorph is one ordered structure, or one framework with all its orderings, and states of nearly the same structure count as one. Its free energy is its static energy, with the free energy of its own orderings if it has any, plus harmonic vibrations, which for a framework are interpolated between those of up to three orderings. The symmetry copies of a framework's lowest ordering don't count as entropy in it. Polymorphs don't mix: at each temperature the crystal takes the one of lowest free energy. The harmonic estimate flatters floppy frameworks, above all when hot, and knows nothing of melting. Orderings are worked out for only a few frameworks at most, so any other polymorph has no entropy of mixing, and its free energy is an upper bound.

The polymorphs in order of free energy at 300 K, with the space group (at a tolerance of its own, so it can differ from the other tables') and the volume in Å³/atom of the lowest state, and the energy in meV per atom above the products: static, and then the free energy at 100, 300, 600 and 900 K:
S1401, P1, 16.47: +21.8; +20.1, +16.1, +9.9, +3.7 (soft modes, so its free energy is rough)
F1, Pm, 14.56: +16.8; +17.1, +17.3, +16.5, +15.5 (orderings of one framework)
S1464, P1, 16.00: +23.6; +21.5, +19.4, +15.5, +11.6 (soft modes, so its free energy is rough)
F2, Pm, 13.29: +18.1; +18.5, +20.4, +22.8, +24.9 (orderings of one framework, which takes in F3)
S1475, P1, 15.71: +25.3; +26.1, +25.7, +25.6, +25.7
S1473, P1, 15.79: +24.9; +25.9, +26.0, +26.7, +27.5
S1479, P1, 15.75: +25.6; +26.7, +27.1, +28.0, +28.8 (vibrations borrowed from the most alike state)
S1487, P1, 15.68: +26.6; +27.7, +28.2, +29.5, +30.9
S1506, P1, 15.02: +30.2; +29.1, +29.2, +28.9, +28.5
S1510, P1, 15.01: +31.3; +29.7, +29.3, +28.2, +27.0
S1502, P1, 13.85: +29.6; +30.5, +30.8, +31.5, +32.3 (its lowest state is S1501; vibrations borrowed from the most alike state)
S1513, P1, 14.63: +32.0; +32.4, +33.1, +34.1, +35.0 (vibrations borrowed from the most alike state)
S1518, Cm, 14.27: +33.3; +34.3, +39.0, +45.7, +52.2 (vibrations borrowed from the most alike state)

Would KRbNb3TlO9 split into other compounds? At each temperature in K, its lowest polymorph, that polymorph's free energy in meV per atom above the products', so that it splits where this is positive, and the reaction:
0 (static): S1, +16.8; KRbNb3TlO9 → KNbO3 + RbNbO3 + NbTlO3
100: F1, +17.1; KRbNb3TlO9 → KNbO3 + RbNbO3 + NbTlO3
200: F1, +17.4; KRbNb3TlO9 → KNbO3 + RbNbO3 + NbTlO3
300: S1401, +16.1; KRbNb3TlO9 → KNbO3 + RbNbO3 + NbTlO3
450: S1401, +12.9; KRbNb3TlO9 → KNbO3 + RbNbO3 + NbTlO3
600: S1401, +9.9; KRbNb3TlO9 → KNbO3 + RbNbO3 + NbTlO3
750: S1401, +6.8; KRbNb3TlO9 → KNbO3 + RbNbO3 + NbTlO3
900: S1401, +3.7; KRbNb3TlO9 → KNbO3 + RbNbO3 + NbTlO3

In this potential, at 100, 200, 300, 450, 600 and 750 K KRbNb3TlO9 is unstable, and would split into KNbO3, NbTlO3 and RbNbO3; at 900 K it is within 5 meV/atom of KNbO3, NbTlO3 and RbNbO3, which is taken as too close to call. The products are the lowest mixture of the competing phases at each temperature, as ordered harmonic solids or ideal gases at 1 bar. There are no liquids, so a temperature at which a gas appears is rough. They form no solid solutions, which flatters a hot crystal. Nothing here says how fast it would split. NbTlO3 had over 1% of imaginary modes in a small supercell, which were counted as real, so the products' free energy is rough.

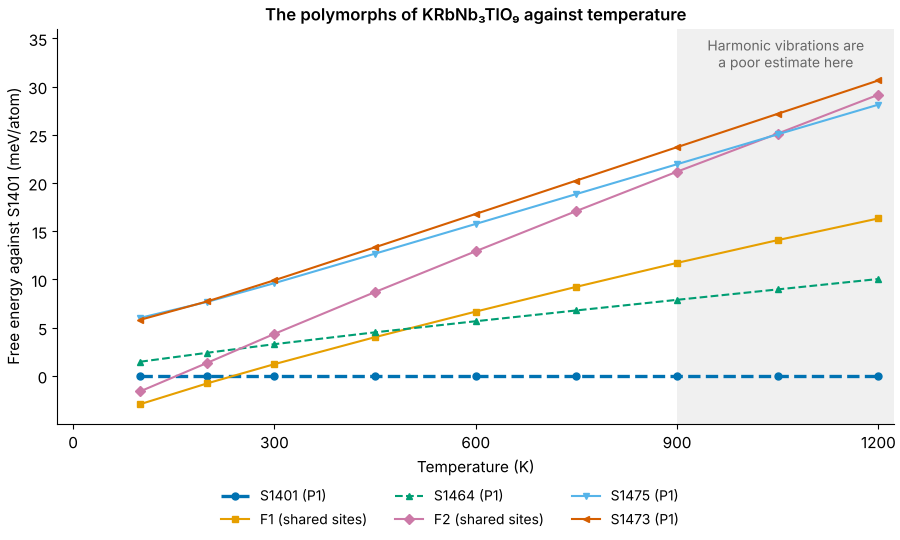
The free energies of the 6 polymorphs that come nearest to the lowest at some temperature up to 900 K, each with harmonic vibrations and any orderings of its own. The lowest is F1 from 100 to 200 K and S1401 from 300 to 900 K. The next is F1 at 300 K, 1.2 meV/atom higher, and S1464 at 900 K, 7.9 meV/atom higher. Dashed lines are rough: S1401 and S1464 owe much to soft modes, where the harmonic estimate is poor.

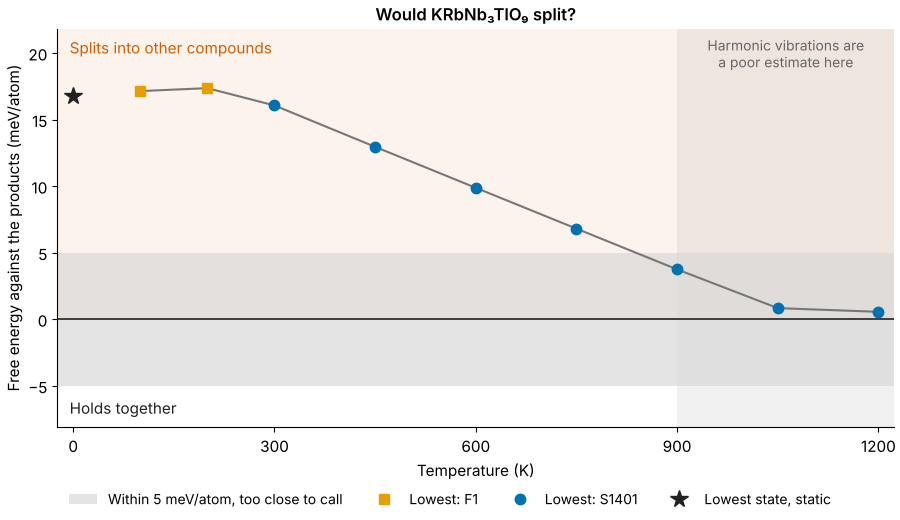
The free energy of the lowest polymorph against the lowest products at each temperature, in the learned potential with harmonic vibrations on both sides. It lies at +16.1 meV/atom at 300 K and +3.7 at 900 K. S1401 owes much to soft modes, where the harmonic estimate is poor. The products are KNbO3, NbTlO3 and RbNbO3 at 300 K, and the same at 900 K. By 1200 K they are K4Nb6O17, NbTl3O4, NbTlO3 and RbNbO3. They form no solid solutions, and nothing is allowed to melt.
